# The orderings of Cs8Na8LiGaCuAgCl20 on framework F1

The nominal charges in Cs8Na8LiGaCuAgCl20 are Cs +1, Na +1, Li +1, Ga +1, Cu +1, Ag +1 and Cl -1. This lists ways in which its elements can be arranged on one framework, each relaxed, atoms and cell together. These energies come from a learned interatomic potential, not from DFT, and are for static structures at zero pressure.

Framework F1 was taken from state S1. In its cell of 40 atoms, Li, Cu, Ga and Ag share sites, which gives 24 arrangements. With the shared sites taken as alike it has space group P1, and 1 symmetry operations map the cell on itself. Symmetry leaves 24 distinct ones, and all were relaxed.

The mean cell, in Å and degrees: a 9.265, b 10.092, c 13.350, α 100.1, β 105.8, γ 89.4
Its other atoms, in fractional coordinates:
Cs 0.203 0.701 0.347
Cs 0.763 0.313 0.595
Cs 0.771 0.095 0.873
Cs 0.266 0.976 0.103
Cs 0.252 0.241 0.863
Cs 0.719 0.824 0.099
Cs 0.736 0.519 0.325
Cs 0.231 0.483 0.616
Na 0.617 0.727 0.623
Na 0.374 0.061 0.589
Na 0.990 0.109 0.366
Na 0.609 0.953 0.384
Na 0.385 0.285 0.342
Na 0.984 0.896 0.601
Na 0.325 0.565 0.072
Na 0.984 0.672 0.835
Cl 0.482 0.007 0.947
Cl 0.946 0.092 0.142
Cl 0.887 0.855 0.375
Cl 0.308 0.045 0.378
Cl 0.477 0.744 0.232
Cl 0.665 0.185 0.331
Cl 0.306 0.817 0.624
Cl 0.073 0.931 0.828
Cl 0.090 0.153 0.591
Cl 0.674 0.976 0.596
Cl 0.488 0.513 0.476
Cl 0.900 0.634 0.611
Cl 0.924 0.404 0.858
Cl 0.298 0.614 0.880
Cl 0.505 0.288 0.730
Cl 0.689 0.714 0.829
Cl 0.279 0.335 0.139
Cl 0.085 0.374 0.357
Cl 0.049 0.687 0.070
Cl 0.660 0.479 0.042
The shared sites:
1 0.603 0.502 0.851
2 0.912 0.477 0.034
3 0.327 0.836 0.817
4 0.031 0.312 0.171

Each line gives the elements on the shared sites in that order, the space group before relaxing if it isn't P1, the number of arrangements that symmetry makes the same as this one, the relaxed volume in Å³/atom, and the energy in meV per atom above the lowest state of Cs8Na8LiGaCuAgCl20 that the search found. 

Ag Ga Cu Li, ×1, 29.50, +16.7
Cu Li Ga Ag, ×1, 29.80, +26.3
Ga Li Cu Ag, ×1, 30.01, +22.7
Ag Cu Ga Li, ×1, 29.80, +18.1
Cu Ga Li Ag, ×1, 29.34, +4.2
Ga Cu Li Ag, ×1, 29.92, +17.7
Li Ag Ga Cu, ×1, 29.80, +25.0
Li Ga Ag Cu, ×1, 29.32, +2.8
Cu Ag Li Ga, ×1, 29.14, 0.0
Ag Li Ga Cu, ×1, 30.00, +24.5
Ag Ga Li Cu, ×1, 29.35, +2.1
Cu Li Ag Ga, ×1, 29.33, +13.3
Cu Ag Ga Li, ×1, 29.89, +29.6
Ga Cu Ag Li, ×1, 29.84, +14.5
Li Ga Cu Ag, ×1, 29.36, +6.2
Cu Ga Ag Li, ×1, 29.52, +16.9
Li Cu Ga Ag, ×1, 29.87, +21.4
Ga Ag Cu Li, ×1, 29.98, +27.2
Li Cu Ag Ga, ×1, 29.27, +0.6
Ga Ag Li Cu, ×1, 29.86, +19.7
Ag Li Cu Ga, ×1, 29.36, +13.3
Ag Cu Li Ga, ×1, 29.23, +0.5
Li Ag Cu Ga, ×1, 29.23, +2.1
Ga Li Ag Cu, ×1, 30.05, +22.8

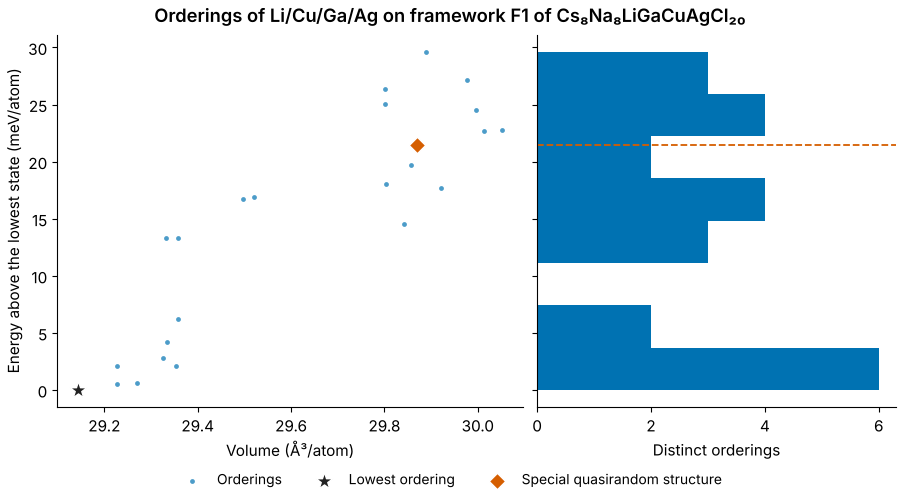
The 24 distinct orderings of Li/Cu/Ga/Ag in the 40-atom cell of framework F1 lie from 0.0 to +29.6 meV/atom once relaxed. The special quasirandom structure lies at +21.4. The mean over all arrangements is +14.5.
